# The search for the structures of BaSrV3PbO9 (part 1 of 2)

The nominal charges in BaSrV3PbO9 are Ba +2, Sr +2, V +4, Pb +2 and O -2. A search relaxed 31553 starts, in cells of up to 60 atoms, and found 3113 distinct states, numbered from the lowest. These energies come from a learned interatomic potential, not from DFT, and are for static structures at zero pressure. They are in meV per atom above the lowest state. A structure is given by its space group, its conventional cell in Å and degrees, and one atom of each site, with its Wyckoff position and fractional coordinates. Wave vectors and meshes refer to the primitive cell that was calculated, which isn't always the one printed. An atom's neighbours are those within 1.2 times the distance of its nearest, with each distance scaled by the two atoms' covalent radii, and any within the sum of those radii.

## The course of the search

Of the states, 1354 lie within 5 meV/atom of the lowest, 1563 within 10, 1620 within 25, 1811 within 50 and 2557 within 100. After the first search, 3 more lineages each began from starts of their own, and then all were merged. Before the merger the first search ended at 0.0 meV/atom, and the others at +1.9, +1.8 and +1.6. No start reached the lowest state directly: it came from changing or reordering another, so a lower state may well exist. Within 50 meV/atom of it, starts reached 1810 states, 1169 of them only once and 197 twice. By the Chao1 estimate about 3448 more in that range were missed.

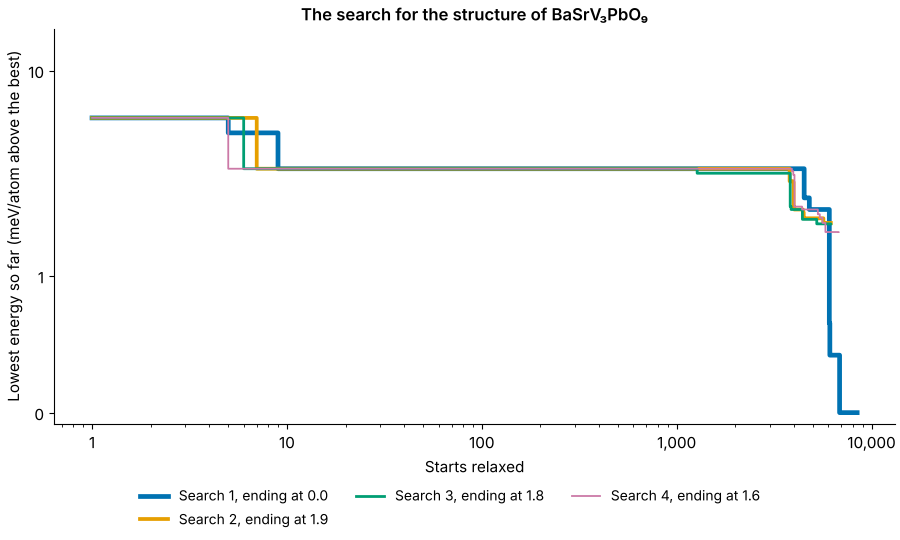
The lowest energy against the number of starts in 4 independent searches, which ended at 0.0, 1.9, 1.8 and 1.6 meV/atom above the lowest state. The curves use each state's final energy, so a curve can fall below the end that its search recorded. They were then merged, and 3,960 more starts, not shown, found nothing lower. The energy axis is linear up to 1 meV/atom and logarithmic above.

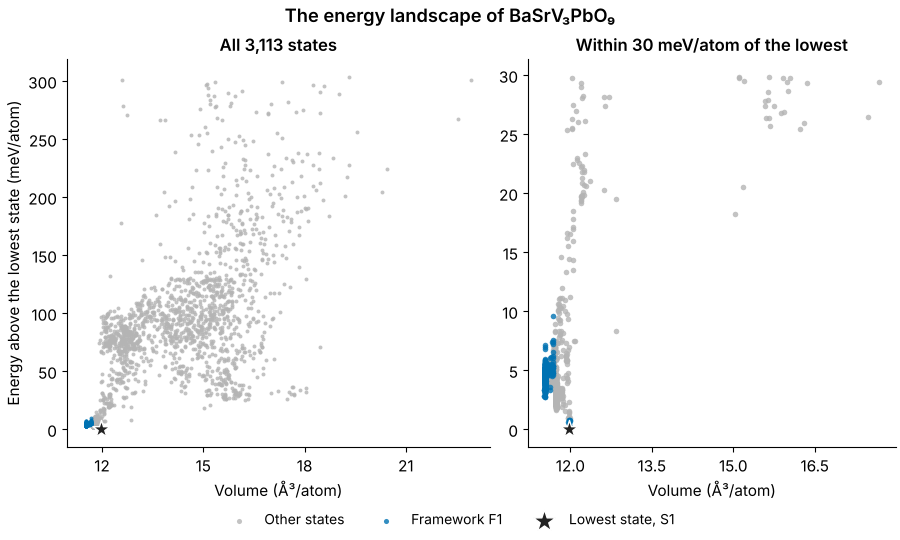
The energy and volume of the 3,113 states that the search relaxed fully, of which 1,659 lie within 30 meV/atom of the lowest. The lowest, S1, has space group Cm and 11.98 Å³/atom. Only the lower starts were followed to the end, so high states are under-counted. A framework's colour marks any state that loosely matches its geometry, in a cell of any size.

## The low-lying structures

S1, with 60 atoms in the cell that was calculated:
Cm; a 46.562, b 7.747, c 3.984, α 90.0, β 90.0, γ 90.0
Ba 4b 0.459 0.751 0.984
Ba 4b 0.123 0.252 0.990
Sr 4b 0.377 0.752 0.999
Sr 4b 0.041 0.252 0.984
V 2a 0.335 0.000 0.535
V 2a 0.416 0.000 0.484
V 2a 0.000 0.500 0.484
V 2a 0.082 0.500 0.484
V 2a 0.166 0.500 0.532
V 2a 0.250 0.000 0.540
V 2a 0.335 0.500 0.535
V 2a 0.417 0.500 0.491
V 2a 0.001 0.000 0.481
V 2a 0.081 0.000 0.486
V 2a 0.166 0.000 0.533
V 2a 0.251 0.500 0.540
Pb 4b 0.293 0.750 0.093
Pb 4b 0.208 0.251 0.092
O 4b 0.335 0.749 0.450
O 2a 0.292 0.000 0.446
O 2a 0.335 0.000 0.958
O 4b 0.416 0.760 0.486
O 2a 0.375 0.000 0.473
O 2a 0.415 0.000 0.984
O 4b 0.001 0.239 0.484
O 2a 0.461 0.000 0.485
O 2a 0.001 0.500 0.985
O 4b 0.081 0.259 0.485
O 2a 0.039 0.500 0.485
O 2a 0.081 0.500 0.985
O 4b 0.166 0.249 0.453
O 2a 0.125 0.500 0.481
O 2a 0.167 0.500 0.956
O 4b 0.251 0.750 0.443
O 2a 0.209 0.500 0.446
O 2a 0.250 0.000 0.957
O 2a 0.293 0.500 0.447
O 2a 0.336 0.500 0.956
O 2a 0.376 0.500 0.471
O 2a 0.415 0.500 0.978
O 2a 0.456 0.500 0.481
O 2a 0.001 0.000 0.984
O 2a 0.043 0.000 0.483
O 2a 0.082 0.000 0.983
O 2a 0.123 0.000 0.482
O 2a 0.166 0.000 0.955
O 2a 0.208 0.000 0.446
O 2a 0.251 0.500 0.957
Ba has 12 O at 2.73–2.96 Å; Sr has 12 O at 2.62–2.93 Å; V has 5 or 6 O at 1.66–2.10 Å, not counting any longer bonds; Pb has 8 O at 2.39–2.86 Å.
Volume 11.98 Å³/atom. Energy 0.0 meV/atom.
By those neighbours, the Ba polyhedra share corners and faces with one another and form sheets; the Sr polyhedra share corners and faces with one another and form sheets; the V polyhedra share corners with one another and form a three-dimensional network; the Pb polyhedra share corners and faces with one another and form chains. All the bonds between cations and anions together form a three-dimensional network.

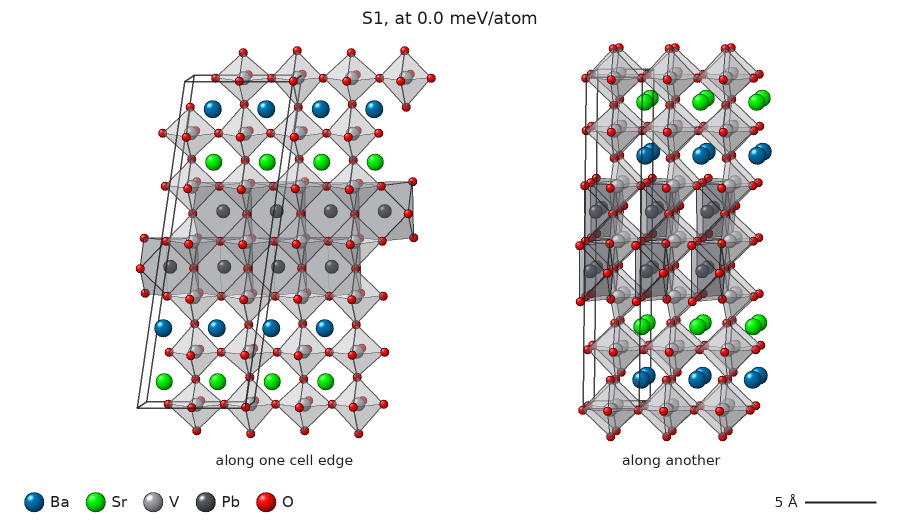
S1, at 0.0 meV/atom, seen along one cell edge (left) and along another (right), with its smallest cell outlined. Polyhedra are drawn round V and Pb where four to nine neighbours enclose it, and the bonds of Ba and Sr are left out.

S2, with 60 atoms in the cell that was calculated:
Cm; a 7.751, b 46.544, c 3.985, α 90.0, β 90.0, γ 90.0
Ba 4b 0.752 0.877 0.831
Ba 4b 0.753 0.959 0.837
Sr 4b 0.749 0.622 0.822
Sr 4b 0.749 0.541 0.837
V 4b 0.504 0.665 0.288
V 4b 0.501 0.750 0.281
V 4b 0.498 0.835 0.287
V 4b 0.494 0.918 0.333
V 2a 0.010 0.000 0.336
V 4b 0.504 0.583 0.337
V 2a 0.499 0.000 0.340
Pb 4b 0.750 0.708 0.731
Pb 4b 0.752 0.793 0.726
O 4b 0.506 0.666 0.864
O 4b 0.508 0.625 0.343
O 4b 0.752 0.666 0.376
O 4b 0.501 0.750 0.864
O 4b 0.502 0.708 0.375
O 4b 0.751 0.750 0.378
O 4b 0.495 0.835 0.866
O 4b 0.500 0.792 0.374
O 4b 0.750 0.834 0.363
O 4b 0.491 0.917 0.839
O 4b 0.494 0.877 0.343
O 4b 0.763 0.918 0.336
O 2a 0.013 0.000 0.836
O 4b 0.495 0.957 0.339
O 2a 0.262 0.000 0.336
O 4b 0.510 0.583 0.836
O 4b 0.508 0.539 0.336
O 4b 0.743 0.582 0.336
O 2a 0.493 0.000 0.836
O 2a 0.738 0.000 0.336
Ba has 12 O at 2.73–2.91 Å; Sr has 12 O at 2.62–2.98 Å; V has 5 or 6 O at 1.66–2.10 Å, not counting any longer bonds; Pb has 7 or 8 O at 2.39–2.83 Å (uncounted ones from 2.87).
Volume 11.98 Å³/atom. Energy +0.1 meV/atom.
By those neighbours, the Ba polyhedra share corners and faces with one another and form chains; the Sr polyhedra share corners and faces with one another and form chains; the V polyhedra share corners with one another and form a three-dimensional network; the Pb polyhedra share corners, edges and faces with one another and form chains. All the bonds between cations and anions together form a three-dimensional network.

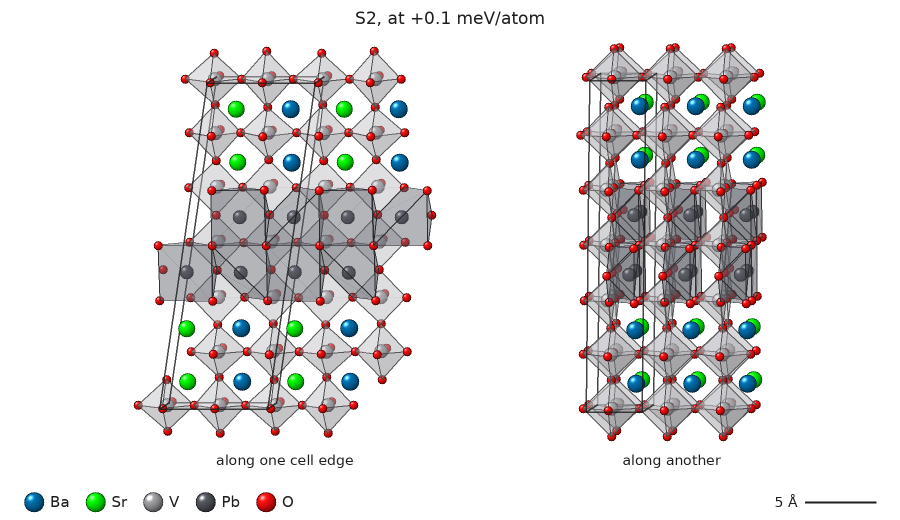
S2, at +0.1 meV/atom, seen along one cell edge (left) and along another (right), with its smallest cell outlined. Polyhedra are drawn round V and Pb where four to nine neighbours enclose it, and the bonds of Ba and Sr are left out.

S3, with 60 atoms in the cell that was calculated:
Cmm2; a 7.747, b 46.557, c 3.991, α 90.0, β 90.0, γ 90.0
Ba 8f 0.748 0.958 0.537
Sr 8f 0.748 0.877 0.521
V 4e 0.500 0.665 0.985
V 4e 0.500 0.750 0.979
V 4e 0.000 0.916 0.030
V 2a 0.000 0.000 0.041
V 4e 0.000 0.666 0.985
V 4e 0.500 0.915 0.037
V 2b 0.500 0.000 0.037
Pb 8f 0.750 0.792 0.426
O 4e 0.500 0.664 0.565
O 4e 0.500 0.624 0.049
O 8f 0.751 0.835 0.071
O 4e 0.500 0.750 0.563
O 4e 0.500 0.708 0.073
O 8f 0.740 0.916 0.035
O 4d 0.762 0.000 0.037
O 4e 0.000 0.914 0.543
O 2a 0.000 0.000 0.537
O 4e 0.000 0.956 0.040
O 4c 0.250 0.750 0.078
O 4e 0.000 0.666 0.563
O 4e 0.000 0.626 0.048
O 4e 0.000 0.708 0.074
O 4e 0.500 0.915 0.537
O 2b 0.500 0.000 0.536
O 4e 0.500 0.960 0.036
Ba has 12 O at 2.75–2.81 Å; Sr has 12 O at 2.61–2.94 Å; V has 5 or 6 O at 1.66–2.11 Å, not counting any longer bonds; Pb has 8 O at 2.39–2.86 Å.
Volume 12.00 Å³/atom. Energy +0.1 meV/atom.
By those neighbours, the Ba polyhedra share corners and faces with one another and form sheets; the Sr polyhedra share corners and faces with one another and form sheets; the V polyhedra share corners with one another and form a three-dimensional network; the Pb polyhedra share corners and faces with one another and form chains. All the bonds between cations and anions together form a three-dimensional network.

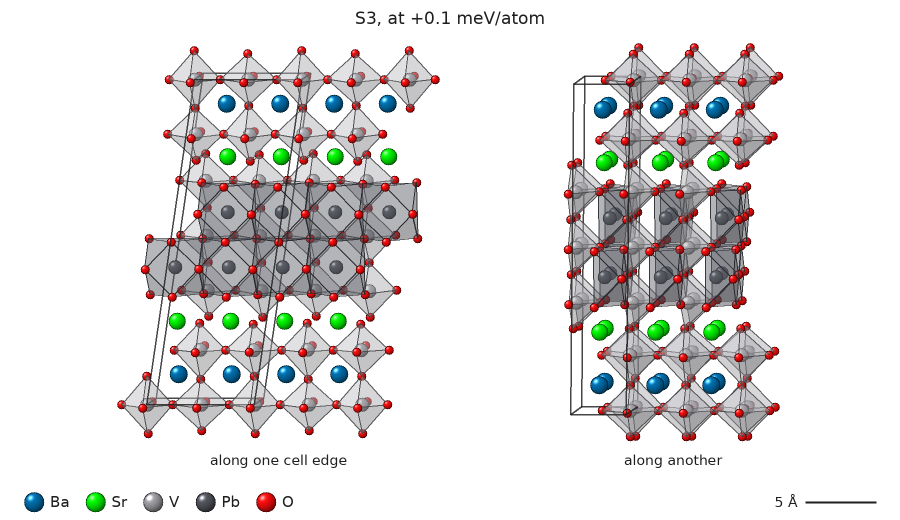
S3, at +0.1 meV/atom, seen along one cell edge (left) and along another (right), with its smallest cell outlined. Polyhedra are drawn round V and Pb where four to nine neighbours enclose it, and the bonds of Ba and Sr are left out.

S4, with 60 atoms in the cell that was calculated:
P1; a 3.988, b 7.748, c 23.598, α 99.4, β 90.0, γ 90.0
Ba 0.015 0.209 0.916
Ba 0.015 0.790 0.083
Ba 0.015 0.293 0.083
Ba 0.010 0.127 0.753
Sr 0.999 0.871 0.246
Sr 0.015 0.705 0.917
Sr 0.999 0.374 0.246
Sr 0.001 0.624 0.754
V 0.464 0.664 0.330
V 0.515 0.584 0.169
V 0.515 0.503 0.999
V 0.516 0.419 0.833
V 0.466 0.337 0.668
V 0.459 0.749 0.499
V 0.464 0.164 0.330
V 0.507 0.083 0.166
V 0.519 0.997 0.998
V 0.511 0.909 0.834
V 0.466 0.830 0.668
V 0.459 0.249 0.499
Pb 0.906 0.956 0.414
Pb 0.910 0.540 0.583
Pb 0.906 0.457 0.414
Pb 0.904 0.042 0.584
O 0.550 0.915 0.330
O 0.553 0.707 0.416
O 0.041 0.665 0.331
O 0.513 0.823 0.167
O 0.526 0.624 0.251
O 0.014 0.584 0.170
O 0.515 0.760 0.998
O 0.514 0.539 0.079
O 0.015 0.504 0.998
O 0.515 0.658 0.835
O 0.514 0.465 0.920
O 0.015 0.424 0.833
O 0.555 0.584 0.668
O 0.522 0.381 0.749
O 0.043 0.338 0.667
O 0.558 0.999 0.499
O 0.554 0.291 0.582
O 0.043 0.749 0.500
O 0.550 0.413 0.330
O 0.552 0.206 0.414
O 0.044 0.163 0.327
O 0.513 0.343 0.167
O 0.528 0.123 0.247
O 0.021 0.085 0.170
O 0.515 0.236 0.999
O 0.518 0.043 0.088
O 0.014 0.994 0.998
O 0.514 0.178 0.834
O 0.517 0.951 0.913
O 0.018 0.904 0.832
O 0.542 0.082 0.667
O 0.522 0.868 0.753
O 0.045 0.828 0.670
O 0.557 0.498 0.499
O 0.553 0.790 0.584
O 0.043 0.248 0.498
Ba has 12 O at 2.73–2.91 Å; Sr has 12 O at 2.61–2.99 Å; V has 5 or 6 O at 1.66–2.10 Å, not counting any longer bonds; Pb has 7 or 8 O at 2.39–2.86 Å (uncounted ones from 2.87).
Volume 11.99 Å³/atom. Energy +0.2 meV/atom.
By those neighbours, the Ba polyhedra share corners and faces with one another and form sheets; the Sr polyhedra share corners and faces with one another and form chains and sheets; the V polyhedra share corners with one another and form a three-dimensional network; the Pb polyhedra share corners, edges and faces with one another and form chains. All the bonds between cations and anions together form a three-dimensional network.

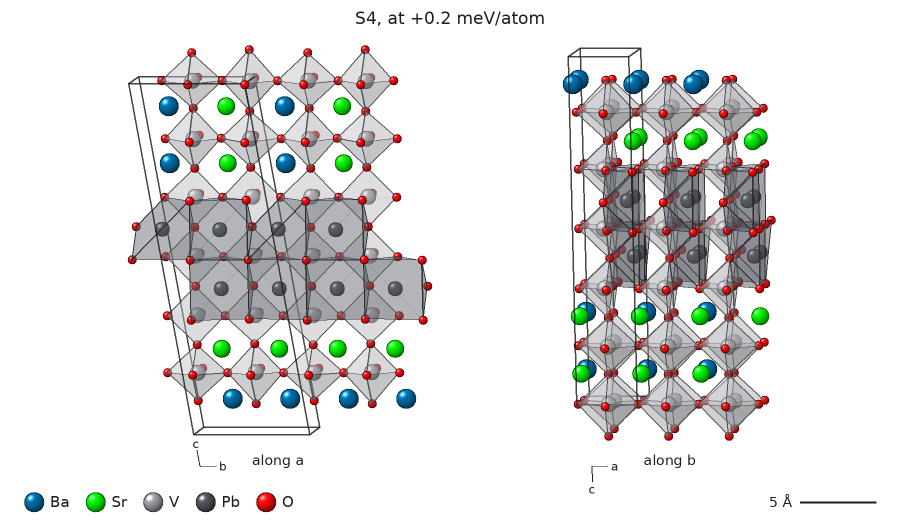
S4, at +0.2 meV/atom, seen along a (left) and along b (right), with its conventional cell outlined. Polyhedra are drawn round V and Pb, and the bonds of Ba and Sr are left out.

S5, with 60 atoms in the cell that was calculated:
P1; a 3.981, b 7.750, c 23.598, α 80.6, β 90.0, γ 90.0
Ba 0.166 0.371 0.755
Ba 0.166 0.628 0.245
Ba 0.160 0.710 0.082
Ba 0.166 0.874 0.755
Sr 0.160 0.289 0.919
Sr 0.175 0.125 0.244
Sr 0.160 0.207 0.082
Sr 0.160 0.793 0.919
V 0.708 0.165 0.669
V 0.716 0.250 0.499
V 0.709 0.331 0.330
V 0.664 0.410 0.164
V 0.660 0.004 0.000
V 0.660 0.082 0.837
V 0.709 0.665 0.669
V 0.716 0.750 0.500
V 0.709 0.838 0.330
V 0.660 0.920 0.166
V 0.658 0.499 0.999
V 0.662 0.581 0.838
Pb 0.267 0.457 0.584
Pb 0.271 0.543 0.415
Pb 0.267 0.959 0.584
Pb 0.265 0.041 0.415
O 0.132 0.166 0.667
O 0.657 0.124 0.751
O 0.629 0.417 0.668
O 0.132 0.251 0.499
O 0.621 0.209 0.583
O 0.618 0.500 0.499
O 0.131 0.329 0.329
O 0.623 0.291 0.415
O 0.634 0.583 0.331
O 0.158 0.406 0.166
O 0.654 0.370 0.246
O 0.661 0.679 0.164
O 0.161 0.006 0.999
O 0.659 0.452 0.086
O 0.660 0.260 0.000
O 0.161 0.080 0.839
O 0.661 0.040 0.922
O 0.661 0.321 0.839
O 0.131 0.665 0.669
O 0.658 0.623 0.755
O 0.629 0.915 0.668
O 0.132 0.749 0.500
O 0.622 0.707 0.584
O 0.619 0.000 0.500
O 0.133 0.839 0.331
O 0.622 0.793 0.416
O 0.621 0.085 0.331
O 0.161 0.926 0.165
O 0.654 0.883 0.249
O 0.661 0.160 0.163
O 0.160 0.497 0.999
O 0.661 0.967 0.079
O 0.660 0.740 0.998
O 0.159 0.581 0.838
O 0.659 0.541 0.915
O 0.661 0.839 0.839
Ba has 12 O at 2.73–2.95 Å; Sr has 12 O at 2.62–2.98 Å; V has 5 or 6 O at 1.66–2.08 Å, not counting any longer bonds; Pb has 7 or 8 O at 2.39–2.83 Å (uncounted ones from 2.87).
Volume 11.97 Å³/atom. Energy +0.4 meV/atom.
By those neighbours, the Ba polyhedra share corners and faces with one another and form chains and sheets; the Sr polyhedra share corners and faces with one another and form sheets; the V polyhedra share corners with one another and form a three-dimensional network; the Pb polyhedra share corners, edges and faces with one another and form chains. All the bonds between cations and anions together form a three-dimensional network.

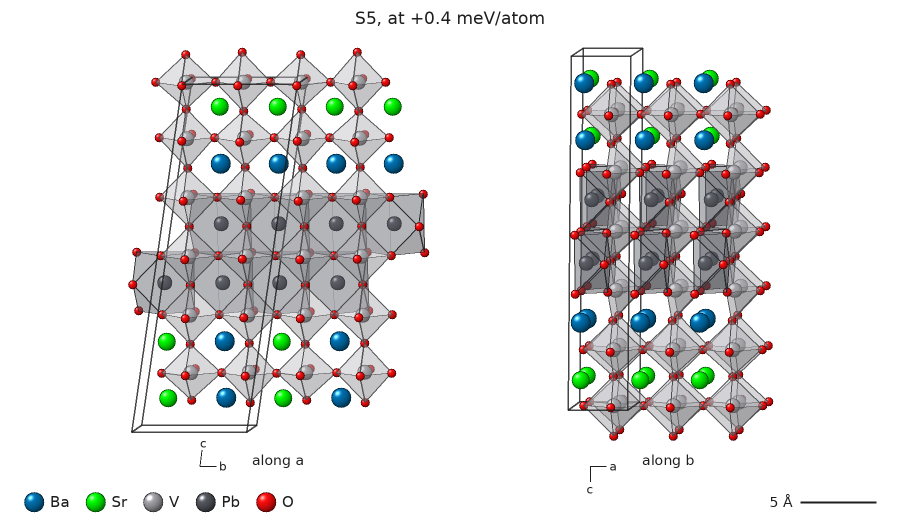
S5, at +0.4 meV/atom, seen along a (left) and along b (right), with its conventional cell outlined. Polyhedra are drawn round V and Pb, and the bonds of Ba and Sr are left out.

S6, with 60 atoms in the cell that was calculated:
P1; a 3.984, b 7.748, c 23.605, α 80.6, β 90.0, γ 90.0
Ba 0.988 0.373 0.753
Ba 0.983 0.788 0.919
Ba 0.983 0.291 0.919
Ba 0.989 0.128 0.246
Sr 0.997 0.870 0.755
Sr 0.983 0.705 0.084
Sr 0.983 0.210 0.084
Sr 0.998 0.624 0.244
V 0.532 0.668 0.669
V 0.483 0.584 0.833
V 0.483 0.498 0.003
V 0.483 0.418 0.165
V 0.532 0.337 0.331
V 0.539 0.749 0.500
V 0.532 0.161 0.669
V 0.487 0.078 0.835
V 0.481 0.997 0.004
V 0.487 0.913 0.165
V 0.533 0.830 0.331
V 0.539 0.249 0.500
Pb 0.088 0.957 0.584
Pb 0.088 0.540 0.416
Pb 0.094 0.457 0.585
Pb 0.094 0.042 0.415
O 0.443 0.915 0.669
O 0.444 0.709 0.583
O 0.955 0.671 0.668
O 0.484 0.823 0.835
O 0.476 0.631 0.750
O 0.984 0.587 0.833
O 0.483 0.759 0.004
O 0.484 0.538 0.923
O 0.984 0.496 0.004
O 0.484 0.659 0.164
O 0.484 0.460 0.081
O 0.984 0.421 0.164
O 0.443 0.584 0.331
O 0.477 0.381 0.249
O 0.956 0.338 0.332
O 0.441 0.999 0.499
O 0.445 0.292 0.416
O 0.955 0.749 0.499
O 0.457 0.414 0.668
O 0.445 0.205 0.584
O 0.954 0.158 0.670
O 0.484 0.343 0.835
O 0.476 0.116 0.753
O 0.980 0.077 0.833
O 0.483 0.236 0.004
O 0.481 0.042 0.914
O 0.983 0.997 0.005
O 0.484 0.178 0.163
O 0.481 0.956 0.087
O 0.981 0.910 0.166
O 0.457 0.082 0.331
O 0.477 0.870 0.246
O 0.954 0.828 0.329
O 0.441 0.499 0.500
O 0.446 0.790 0.415
O 0.955 0.249 0.500
Ba has 12 O at 2.71–2.91 Å; Sr has 12 O at 2.62–2.99 Å; V has 5 or 6 O at 1.66–2.10 Å, not counting any longer bonds; Pb has 7 or 8 O at 2.39–2.87 Å (uncounted ones from 2.87).
Volume 11.98 Å³/atom. Energy +0.5 meV/atom.
By those neighbours, the Ba polyhedra share corners and faces with one another and form chains and sheets; the Sr polyhedra share corners and faces with one another and form chains and sheets; the V polyhedra share corners with one another and form a three-dimensional network; the Pb polyhedra share corners, edges and faces with one another and form chains. All the bonds between cations and anions together form a three-dimensional network.

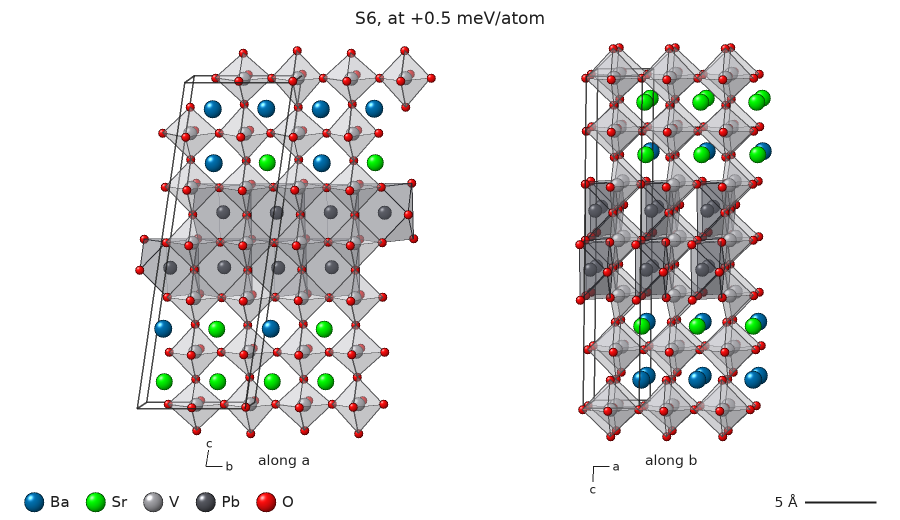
S6, at +0.5 meV/atom, seen along a (left) and along b (right), with its conventional cell outlined. Polyhedra are drawn round V and Pb, and the bonds of Ba and Sr are left out.

S7, with 60 atoms in the cell that was calculated:
P1; a 3.982, b 7.750, c 23.596, α 99.5, β 90.0, γ 90.0
Ba 0.016 0.790 0.084
Ba 0.016 0.708 0.920
Ba 0.010 0.626 0.755
Ba 0.011 0.129 0.754
Sr 0.000 0.871 0.245
Sr 0.001 0.375 0.246
Sr 0.016 0.294 0.084
Sr 0.016 0.211 0.919
V 0.466 0.665 0.330
V 0.516 0.582 0.168
V 0.516 0.493 0.002
V 0.517 0.416 0.836
V 0.468 0.334 0.668
V 0.460 0.750 0.499
V 0.465 0.165 0.330
V 0.509 0.087 0.166
V 0.519 0.004 0.001
V 0.514 0.922 0.837
V 0.468 0.834 0.668
V 0.460 0.249 0.499
Pb 0.907 0.957 0.414
Pb 0.909 0.541 0.583
Pb 0.907 0.458 0.414
Pb 0.909 0.043 0.583
O 0.550 0.915 0.329
O 0.554 0.708 0.415
O 0.042 0.665 0.330
O 0.514 0.824 0.167
O 0.527 0.624 0.250
O 0.015 0.581 0.168
O 0.516 0.764 0.002
O 0.515 0.535 0.081
O 0.015 0.489 0.002
O 0.516 0.659 0.838
O 0.515 0.455 0.923
O 0.015 0.415 0.838
O 0.548 0.584 0.667
O 0.520 0.375 0.750
O 0.045 0.334 0.666
O 0.558 0.999 0.499
O 0.555 0.291 0.582
O 0.044 0.750 0.499
O 0.550 0.414 0.330
O 0.553 0.207 0.414
O 0.044 0.163 0.327
O 0.514 0.342 0.166
O 0.528 0.125 0.247
O 0.021 0.090 0.169
O 0.516 0.241 0.002
O 0.519 0.050 0.088
O 0.016 0.010 0.002
O 0.516 0.178 0.838
O 0.517 0.964 0.916
O 0.017 0.923 0.836
O 0.547 0.083 0.667
O 0.519 0.877 0.754
O 0.046 0.834 0.668
O 0.558 0.499 0.498
O 0.554 0.792 0.583
O 0.044 0.249 0.498
Ba has 12 O at 2.71–2.96 Å; Sr has 12 O at 2.61–2.93 Å; V has 5 or 6 O at 1.66–2.10 Å, not counting any longer bonds; Pb has 8 O at 2.39–2.86 Å.
Volume 11.97 Å³/atom. Energy +0.6 meV/atom.
By those neighbours, the Ba polyhedra share corners and faces with one another and form sheets; the Sr polyhedra share corners and faces with one another and form sheets; the V polyhedra share corners with one another and form a three-dimensional network; the Pb polyhedra share corners and faces with one another and form chains. All the bonds between cations and anions together form a three-dimensional network.

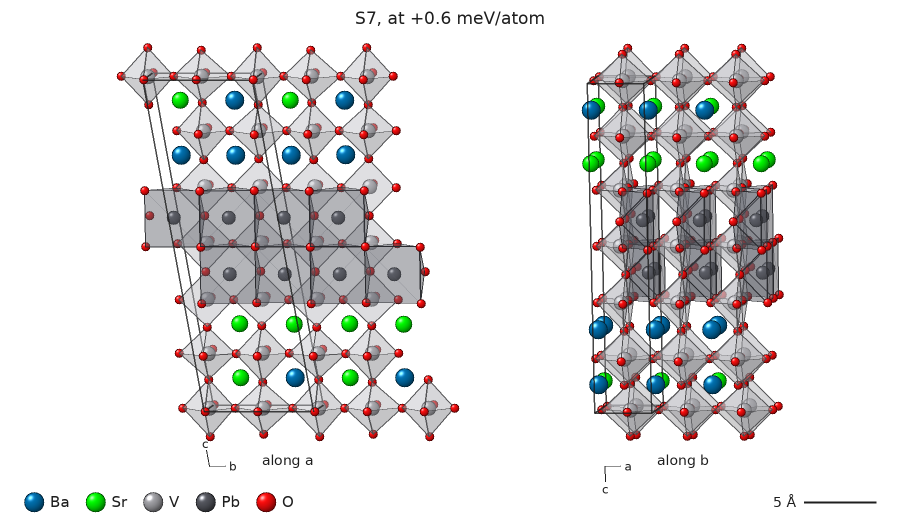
S7, at +0.6 meV/atom, seen along a (left) and along b (right), with its conventional cell outlined. Polyhedra are drawn round V and Pb, and the bonds of Ba and Sr are left out.

S8, with 60 atoms in the cell that was calculated:
Cmm2; a 7.748, b 46.563, c 3.978, α 90.0, β 90.0, γ 90.0
Ba 8f 0.248 0.878 0.166
Sr 8f 0.252 0.540 0.161
V 4e 0.000 0.835 0.707
V 4e 0.000 0.750 0.715
V 4e 0.000 0.665 0.708
V 4e 0.000 0.581 0.662
V 2a 0.000 0.000 0.661
V 4e 0.000 0.919 0.660
V 2b 0.500 0.000 0.660
Pb 8f 0.249 0.792 0.266
O 4e 0.000 0.834 0.132
O 4e 0.000 0.876 0.657
O 8f 0.251 0.834 0.629
O 4e 0.000 0.750 0.132
O 4e 0.000 0.792 0.621
O 4c 0.250 0.750 0.618
O 4e 0.000 0.665 0.131
O 4e 0.000 0.708 0.622
O 4e 0.000 0.581 0.160
O 4e 0.000 0.622 0.658
O 8f 0.259 0.580 0.661
O 2a 0.000 0.000 0.161
O 4e 0.000 0.542 0.660
O 4d 0.260 0.000 0.661
O 4e 0.000 0.920 0.161
O 4e 0.000 0.961 0.662
O 2b 0.500 0.000 0.161
Ba has 12 O at 2.73–2.95 Å; Sr has 12 O at 2.67–2.79 Å; V has 5 or 6 O at 1.66–2.03 Å, not counting any longer bonds; Pb has 8 O at 2.39–2.83 Å.
Volume 11.96 Å³/atom. Energy +0.7 meV/atom.
By those neighbours, the Ba polyhedra share corners and faces with one another and form sheets; the Sr polyhedra share corners and faces with one another and form sheets; the V polyhedra share corners with one another and form a three-dimensional network; the Pb polyhedra share corners and faces with one another and form chains. All the bonds between cations and anions together form a three-dimensional network.

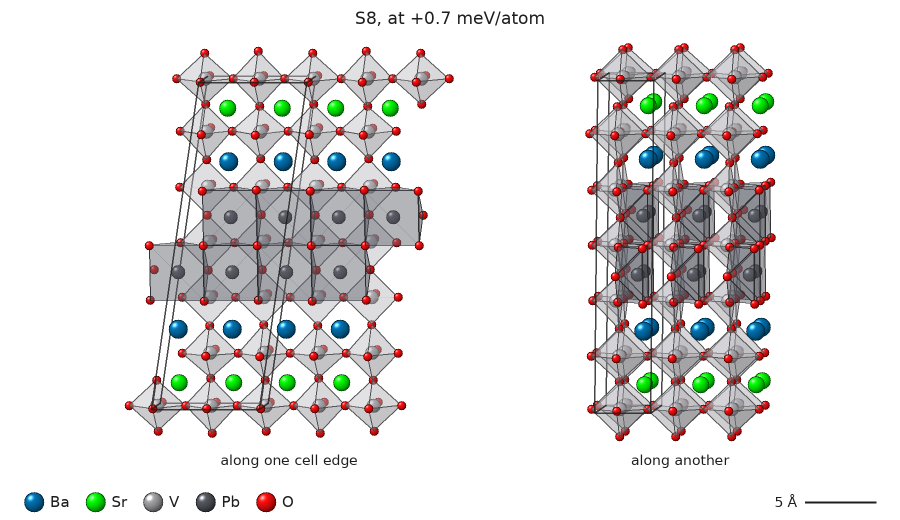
S8, at +0.7 meV/atom, seen along one cell edge (left) and along another (right), with its smallest cell outlined. Polyhedra are drawn round V and Pb where four to nine neighbours enclose it, and the bonds of Ba and Sr are left out.

S9, with 60 atoms in the cell that was calculated:
P1; a 3.987, b 7.749, c 23.601, α 99.4, β 90.0, γ 90.0
Ba 0.838 0.708 0.419
Ba 0.838 0.791 0.585
Ba 0.833 0.128 0.253
Ba 0.838 0.211 0.418
Sr 0.824 0.626 0.254
Sr 0.823 0.376 0.746
Sr 0.838 0.295 0.584
Sr 0.822 0.872 0.745
V 0.289 0.831 0.168
V 0.282 0.750 0.999
V 0.287 0.165 0.830
V 0.331 0.088 0.667
V 0.338 0.497 0.502
V 0.334 0.914 0.335
V 0.289 0.338 0.168
V 0.282 0.250 0.999
V 0.287 0.666 0.830
V 0.338 0.583 0.668
V 0.342 0.004 0.503
V 0.339 0.418 0.332
Pb 0.733 0.542 0.083
Pb 0.729 0.957 0.914
Pb 0.727 0.043 0.084
Pb 0.729 0.458 0.914
O 0.868 0.829 0.169
O 0.345 0.871 0.252
O 0.379 0.585 0.168
O 0.866 0.751 0.999
O 0.376 0.791 0.084
O 0.380 0.500 0.999
O 0.866 0.164 0.827
O 0.375 0.207 0.914
O 0.373 0.916 0.829
O 0.843 0.091 0.670
O 0.350 0.126 0.747
O 0.336 0.825 0.668
O 0.838 0.496 0.503
O 0.341 0.050 0.588
O 0.338 0.241 0.503
O 0.842 0.910 0.332
O 0.340 0.958 0.413
O 0.338 0.659 0.334
O 0.866 0.340 0.167
O 0.345 0.382 0.249
O 0.365 0.083 0.167
O 0.866 0.250 0.998
O 0.377 0.293 0.082
O 0.380 0.000 0.999
O 0.864 0.666 0.830
O 0.376 0.709 0.916
O 0.372 0.415 0.830
O 0.838 0.581 0.669
O 0.349 0.624 0.750
O 0.336 0.343 0.666
O 0.838 0.007 0.503
O 0.337 0.536 0.581
O 0.338 0.765 0.502
O 0.838 0.422 0.332
O 0.338 0.462 0.423
O 0.337 0.179 0.334
Ba has 12 O at 2.71–2.91 Å; Sr has 12 O at 2.61–2.99 Å; V has 5 or 6 O at 1.66–2.10 Å, not counting any longer bonds; Pb has 8 O at 2.38–2.87 Å.
Volume 11.99 Å³/atom. Energy +0.7 meV/atom.
By those neighbours, the Ba polyhedra share corners and faces with one another and form sheets; the Sr polyhedra share corners and faces with one another and form chains and sheets; the V polyhedra share corners with one another and form a three-dimensional network; the Pb polyhedra share corners and faces with one another and form chains. All the bonds between cations and anions together form a three-dimensional network.

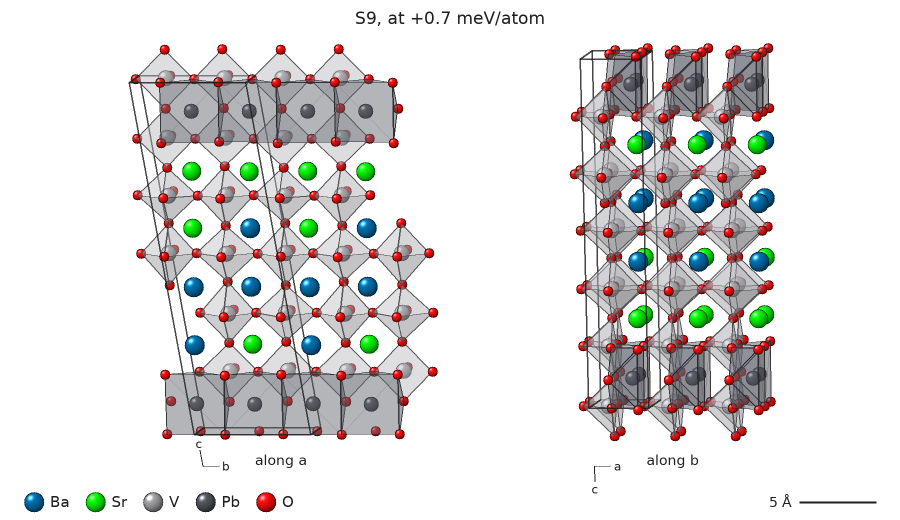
S9, at +0.7 meV/atom, seen along a (left) and along b (right), with its conventional cell outlined. Polyhedra are drawn round V and Pb, and the bonds of Ba and Sr are left out.

S10, with 60 atoms in the cell that was calculated:
P1; a 3.987, b 7.749, c 23.602, α 99.4, β 90.0, γ 90.0
Ba 0.157 0.288 0.080
Ba 0.157 0.204 0.914
Ba 0.157 0.791 0.080
Ba 0.163 0.371 0.246
Sr 0.172 0.124 0.753
Sr 0.172 0.628 0.753
Sr 0.157 0.709 0.914
Sr 0.172 0.873 0.244
V 0.706 0.161 0.331
V 0.713 0.249 0.500
V 0.708 0.334 0.669
V 0.663 0.419 0.832
V 0.657 0.993 0.996
V 0.657 0.081 0.166
V 0.706 0.668 0.330
V 0.713 0.749 0.499
V 0.707 0.833 0.668
V 0.656 0.913 0.830
V 0.653 0.498 0.996
V 0.662 0.585 0.164
Pb 0.262 0.957 0.415
Pb 0.266 0.041 0.584
Pb 0.268 0.456 0.415
Pb 0.266 0.542 0.584
O 0.129 0.160 0.332
O 0.650 0.118 0.249
O 0.617 0.914 0.330
O 0.129 0.250 0.500
O 0.619 0.206 0.416
O 0.615 0.999 0.500
O 0.129 0.335 0.671
O 0.620 0.291 0.584
O 0.622 0.085 0.669
O 0.151 0.419 0.829
O 0.644 0.377 0.751
O 0.659 0.155 0.831
O 0.157 0.992 0.995
O 0.654 0.459 0.910
O 0.657 0.736 0.995
O 0.158 0.078 0.166
O 0.658 0.036 0.076
O 0.658 0.840 0.164
O 0.128 0.670 0.329
O 0.650 0.628 0.246
O 0.631 0.416 0.331
O 0.129 0.749 0.499
O 0.619 0.708 0.415
O 0.615 0.499 0.499
O 0.131 0.834 0.668
O 0.619 0.791 0.583
O 0.622 0.583 0.669
O 0.157 0.910 0.830
O 0.646 0.871 0.748
O 0.658 0.674 0.832
O 0.157 0.501 0.995
O 0.658 0.953 0.917
O 0.657 0.260 0.997
O 0.153 0.588 0.167
O 0.655 0.543 0.085
O 0.658 0.320 0.164
Ba has 12 O at 2.70–2.91 Å; Sr has 12 O at 2.61–2.99 Å; V has 5 or 6 O at 1.66–2.10 Å, not counting any longer bonds; Pb has 8 O at 2.39–2.87 Å.
Volume 11.99 Å³/atom. Energy +0.8 meV/atom.
By those neighbours, the Ba polyhedra share corners and faces with one another and form sheets; the Sr polyhedra share corners and faces with one another and form chains and sheets; the V polyhedra share corners with one another and form a three-dimensional network; the Pb polyhedra share corners and faces with one another and form chains. All the bonds between cations and anions together form a three-dimensional network.

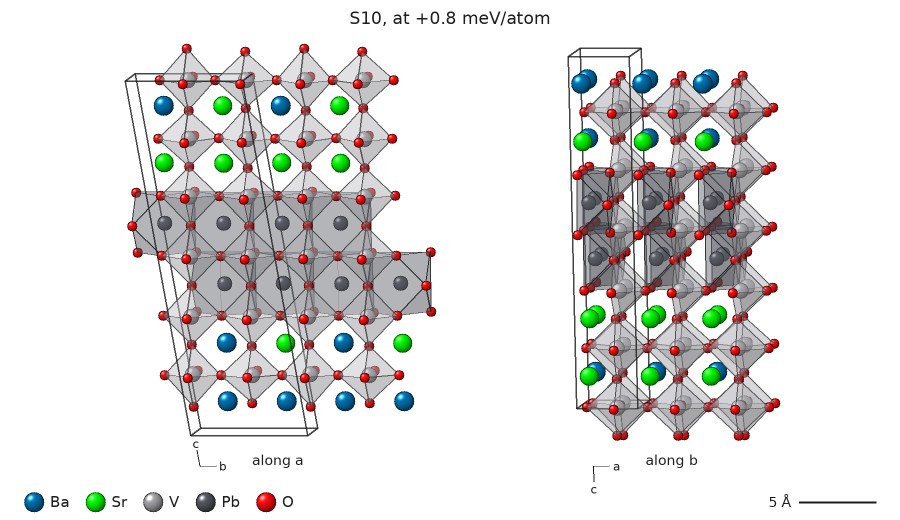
S10, at +0.8 meV/atom, seen along a (left) and along b (right), with its conventional cell outlined. Polyhedra are drawn round V and Pb, and the bonds of Ba and Sr are left out.

S11, with 60 atoms in the cell that was calculated:
P2; a 7.751, b 3.983, c 23.596, α 90.0, β 99.4, γ 90.0
Ba 2e 0.872 0.165 0.746
Ba 2e 0.790 0.159 0.583
Sr 2e 0.625 0.174 0.255
Sr 2e 0.706 0.159 0.418
V 2e 0.831 0.709 0.169
V 2e 0.750 0.715 0.000
V 2e 0.090 0.663 0.664
V 1d 0.500 0.659 0.500
V 2e 0.338 0.708 0.169
V 2e 0.580 0.659 0.666
V 1b 0.000 0.657 0.500
Pb 2e 0.541 0.265 0.084
Pb 2e 0.957 0.270 0.915
O 2e 0.830 0.130 0.171
O 2e 0.869 0.653 0.254
O 2e 0.585 0.620 0.169
O 2e 0.751 0.131 0.001
O 2e 0.792 0.621 0.085
O 1c 0.500 0.618 0.000
O 2e 0.917 0.633 0.831
O 2e 0.095 0.156 0.666
O 2e 0.821 0.660 0.665
O 1d 0.500 0.160 0.500
O 2e 0.047 0.657 0.586
O 2e 0.239 0.659 0.501
O 2e 0.660 0.660 0.336
O 2e 0.339 0.132 0.168
O 2e 0.383 0.653 0.250
O 2e 0.292 0.621 0.083
O 1a 0.000 0.617 0.000
O 2e 0.574 0.160 0.666
O 1b 0.000 0.159 0.500
O 2e 0.534 0.660 0.579
Ba has 12 O at 2.73–2.91 Å; Sr has 12 O at 2.61–2.99 Å; V has 5 or 6 O at 1.66–2.09 Å, not counting any longer bonds; Pb has 7 or 8 O at 2.39–2.82 Å (uncounted ones from 2.87).
Volume 11.98 Å³/atom. Energy +0.8 meV/atom.
By those neighbours, the Ba polyhedra share corners and faces with one another and form sheets; the Sr polyhedra share corners and faces with one another and form sheets; the V polyhedra share corners with one another and form a three-dimensional network; the Pb polyhedra share corners, edges and faces with one another and form chains. All the bonds between cations and anions together form a three-dimensional network.

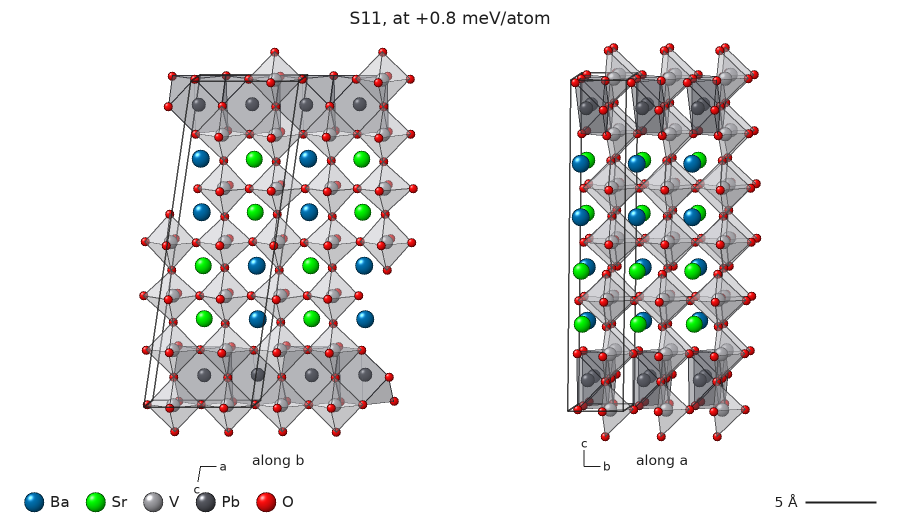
S11, at +0.8 meV/atom, seen along b (left) and along a (right), with its conventional cell outlined. Polyhedra are drawn round V and Pb, and the bonds of Ba and Sr are left out.

S12, with 60 atoms in the cell that was calculated:
P1; a 3.983, b 7.751, c 23.596, α 99.4, β 90.0, γ 90.0
Ba 0.167 0.378 0.249
Ba 0.162 0.799 0.084
Ba 0.167 0.634 0.757
Ba 0.162 0.717 0.920
Sr 0.176 0.132 0.758
Sr 0.161 0.213 0.920
Sr 0.162 0.296 0.085
Sr 0.177 0.881 0.247
V 0.711 0.844 0.672
V 0.717 0.756 0.502
V 0.711 0.675 0.333
V 0.665 0.589 0.167
V 0.662 0.015 0.002
V 0.661 0.926 0.836
V 0.711 0.338 0.672
V 0.717 0.256 0.503
V 0.710 0.169 0.333
V 0.661 0.090 0.168
V 0.659 0.504 0.002
V 0.665 0.417 0.838
Pb 0.267 0.048 0.587
Pb 0.267 0.965 0.418
Pb 0.272 0.550 0.587
Pb 0.272 0.463 0.418
O 0.134 0.845 0.670
O 0.655 0.889 0.753
O 0.622 0.091 0.671
O 0.134 0.756 0.502
O 0.623 0.799 0.586
O 0.620 0.006 0.503
O 0.133 0.677 0.332
O 0.624 0.715 0.418
O 0.621 0.921 0.333
O 0.159 0.591 0.169
O 0.655 0.635 0.249
O 0.663 0.848 0.167
O 0.162 0.018 0.002
O 0.660 0.544 0.089
O 0.662 0.267 0.003
O 0.162 0.932 0.837
O 0.662 0.974 0.923
O 0.662 0.166 0.838
O 0.133 0.336 0.673
O 0.655 0.376 0.756
O 0.635 0.590 0.671
O 0.134 0.257 0.503
O 0.624 0.298 0.587
O 0.619 0.506 0.502
O 0.134 0.167 0.334
O 0.623 0.214 0.419
O 0.635 0.423 0.334
O 0.162 0.089 0.168
O 0.655 0.126 0.252
O 0.663 0.328 0.166
O 0.162 0.498 0.002
O 0.662 0.051 0.081
O 0.662 0.743 0.002
O 0.159 0.413 0.836
O 0.660 0.457 0.916
O 0.662 0.686 0.838
Ba has 12 O at 2.70–2.91 Å; Sr has 12 O at 2.62–2.99 Å; V has 5 or 6 O at 1.66–2.11 Å, not counting any longer bonds; Pb has 7 or 8 O at 2.39–2.82 Å (uncounted ones from 2.87).
Volume 11.98 Å³/atom. Energy +0.8 meV/atom.
By those neighbours, the Ba polyhedra share corners and faces with one another and form sheets; the Sr polyhedra share corners and faces with one another and form sheets; the V polyhedra share corners with one another and form a three-dimensional network; the Pb polyhedra share corners, edges and faces with one another and form chains. All the bonds between cations and anions together form a three-dimensional network.

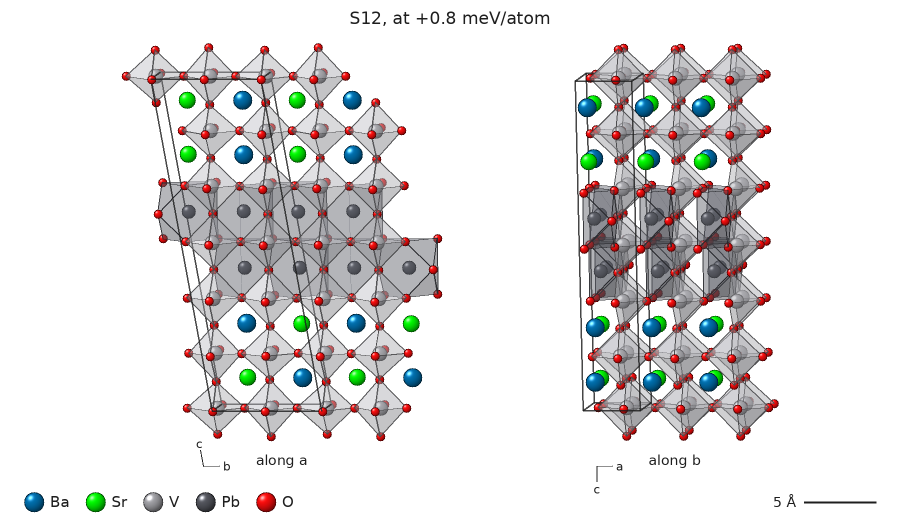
S12, at +0.8 meV/atom, seen along a (left) and along b (right), with its conventional cell outlined. Polyhedra are drawn round V and Pb, and the bonds of Ba and Sr are left out.

S13, with 60 atoms in the cell that was calculated:
P1; a 3.985, b 7.749, c 23.604, α 99.4, β 90.0, γ 90.0
Ba 0.018 0.789 0.083
Ba 0.018 0.706 0.917
Ba 0.018 0.292 0.084
Ba 0.012 0.127 0.753
Sr 0.002 0.871 0.246
Sr 0.002 0.625 0.755
Sr 0.002 0.374 0.246
Sr 0.018 0.210 0.917
V 0.467 0.665 0.331
V 0.518 0.584 0.169
V 0.517 0.495 0.000
V 0.518 0.416 0.833
V 0.468 0.337 0.668
V 0.461 0.749 0.500
V 0.467 0.164 0.330
V 0.511 0.082 0.167
V 0.521 0.000 0.998
V 0.514 0.916 0.835
V 0.468 0.830 0.669
V 0.461 0.249 0.499
Pb 0.908 0.956 0.415
Pb 0.912 0.540 0.584
Pb 0.908 0.457 0.415
Pb 0.906 0.042 0.584
O 0.552 0.915 0.330
O 0.555 0.708 0.416
O 0.044 0.665 0.331
O 0.516 0.823 0.167
O 0.529 0.625 0.251
O 0.017 0.585 0.170
O 0.517 0.762 0.000
O 0.517 0.538 0.079
O 0.017 0.492 0.999
O 0.516 0.657 0.834
O 0.517 0.455 0.920
O 0.017 0.416 0.834
O 0.557 0.584 0.669
O 0.524 0.379 0.750
O 0.045 0.339 0.667
O 0.559 0.999 0.500
O 0.556 0.292 0.583
O 0.045 0.749 0.500
O 0.552 0.414 0.330
O 0.555 0.206 0.415
O 0.046 0.163 0.328
O 0.516 0.343 0.168
O 0.530 0.123 0.248
O 0.024 0.084 0.171
O 0.517 0.238 0.999
O 0.521 0.044 0.088
O 0.017 0.003 0.998
O 0.516 0.177 0.836
O 0.519 0.961 0.913
O 0.020 0.915 0.833
O 0.543 0.082 0.667
O 0.524 0.870 0.753
O 0.046 0.828 0.670
O 0.559 0.499 0.499
O 0.555 0.790 0.584
O 0.045 0.248 0.499
Ba has 12 O at 2.69–2.91 Å; Sr has 12 O at 2.62–2.99 Å; V has 5 or 6 O at 1.66–2.10 Å, not counting any longer bonds; Pb has 8 O at 2.39–2.87 Å.
Volume 11.98 Å³/atom. Energy +0.9 meV/atom.
By those neighbours, the Ba polyhedra share corners and faces with one another and form sheets; the Sr polyhedra share corners and faces with one another and form sheets; the V polyhedra share corners with one another and form a three-dimensional network; the Pb polyhedra share corners and faces with one another and form chains. All the bonds between cations and anions together form a three-dimensional network.

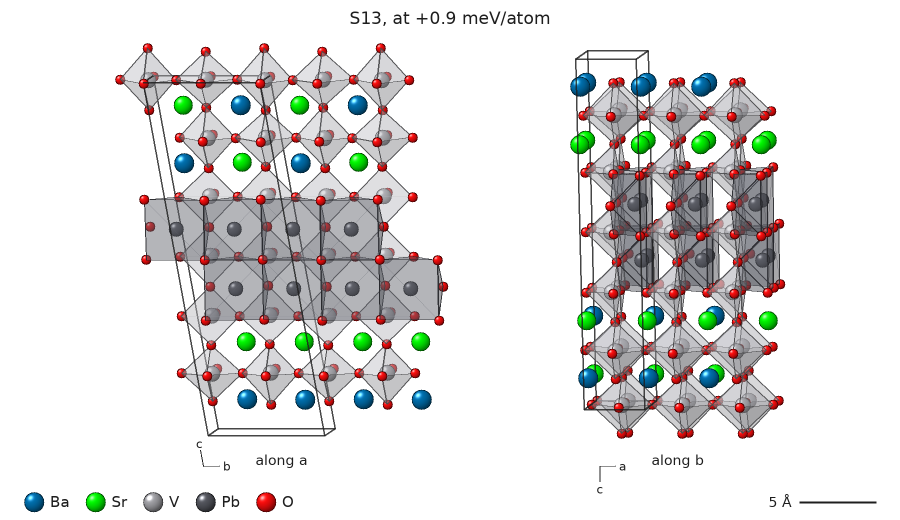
S13, at +0.9 meV/atom, seen along a (left) and along b (right), with its conventional cell outlined. Polyhedra are drawn round V and Pb, and the bonds of Ba and Sr are left out.

S14, with 60 atoms in the cell that was calculated:
P1; a 3.978, b 7.750, c 23.602, α 80.6, β 90.0, γ 90.0
Ba 0.987 0.871 0.755
Ba 0.987 0.374 0.754
Ba 0.981 0.788 0.920
Ba 0.987 0.128 0.245
Sr 0.981 0.705 0.083
Sr 0.981 0.209 0.083
Sr 0.996 0.625 0.244
Sr 0.981 0.292 0.920
V 0.529 0.665 0.668
V 0.481 0.580 0.836
V 0.481 0.494 0.002
V 0.481 0.418 0.165
V 0.530 0.338 0.330
V 0.537 0.750 0.499
V 0.530 0.165 0.668
V 0.483 0.084 0.838
V 0.479 0.000 0.002
V 0.485 0.913 0.164
V 0.531 0.831 0.330
V 0.537 0.250 0.499
Pb 0.088 0.957 0.584
Pb 0.086 0.541 0.415
Pb 0.089 0.458 0.584
Pb 0.092 0.043 0.414
O 0.450 0.916 0.667
O 0.443 0.709 0.582
O 0.953 0.667 0.666
O 0.482 0.821 0.838
O 0.478 0.623 0.751
O 0.982 0.577 0.838
O 0.481 0.759 0.004
O 0.482 0.532 0.923
O 0.982 0.492 0.003
O 0.482 0.660 0.163
O 0.482 0.460 0.080
O 0.982 0.422 0.164
O 0.442 0.585 0.330
O 0.475 0.382 0.249
O 0.954 0.339 0.331
O 0.440 0.000 0.499
O 0.443 0.293 0.416
O 0.954 0.751 0.498
O 0.451 0.415 0.667
O 0.444 0.207 0.584
O 0.952 0.165 0.669
O 0.482 0.339 0.839
O 0.479 0.123 0.754
O 0.981 0.086 0.837
O 0.481 0.239 0.003
O 0.481 0.047 0.917
O 0.981 0.003 0.003
O 0.482 0.179 0.163
O 0.479 0.958 0.087
O 0.979 0.910 0.165
O 0.455 0.083 0.331
O 0.475 0.870 0.245
O 0.953 0.829 0.328
O 0.440 0.500 0.499
O 0.444 0.791 0.414
O 0.954 0.250 0.499
Ba has 12 O at 2.71–2.95 Å; Sr has 12 O at 2.64–2.98 Å; V has 5 or 6 O at 1.66–2.06 Å, not counting any longer bonds; Pb has 7 or 8 O at 2.39–2.83 Å (uncounted ones from 2.87).
Volume 11.96 Å³/atom. Energy +0.9 meV/atom.
By those neighbours, the Ba polyhedra share corners and faces with one another and form chains and sheets; the Sr polyhedra share corners and faces with one another and form sheets; the V polyhedra share corners with one another and form a three-dimensional network; the Pb polyhedra share corners, edges and faces with one another and form chains. All the bonds between cations and anions together form a three-dimensional network.

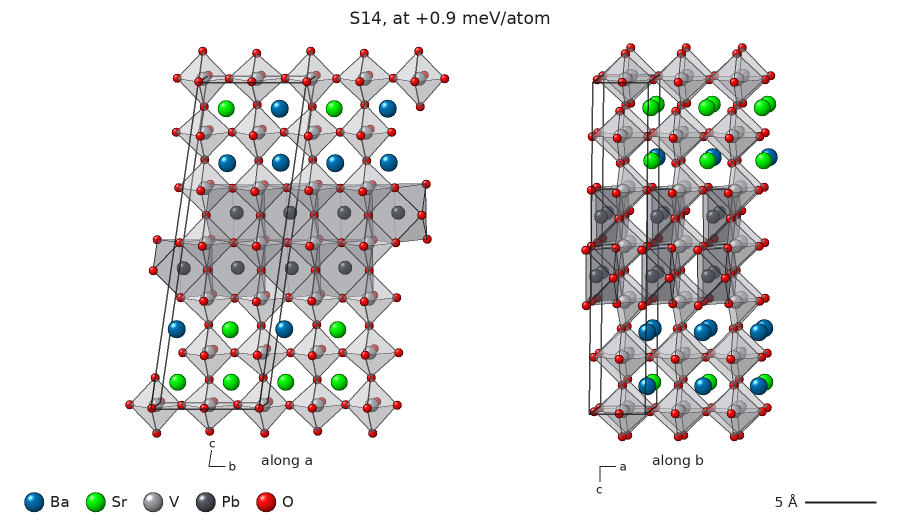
S14, at +0.9 meV/atom, seen along a (left) and along b (right), with its conventional cell outlined. Polyhedra are drawn round V and Pb, and the bonds of Ba and Sr are left out.

S15, with 60 atoms in the cell that was calculated:
P1; a 3.978, b 7.750, c 23.602, α 80.6, β 90.0, γ 90.0
Ba 0.835 0.370 0.755
Ba 0.835 0.125 0.245
Ba 0.841 0.207 0.080
Ba 0.835 0.628 0.246
Sr 0.826 0.873 0.756
Sr 0.841 0.288 0.917
Sr 0.841 0.711 0.080
Sr 0.841 0.792 0.917
V 0.293 0.833 0.332
V 0.285 0.749 0.501
V 0.291 0.667 0.670
V 0.337 0.585 0.836
V 0.341 0.995 0.998
V 0.341 0.915 0.164
V 0.293 0.333 0.332
V 0.285 0.248 0.501
V 0.292 0.161 0.670
V 0.341 0.080 0.835
V 0.343 0.501 0.998
V 0.339 0.421 0.162
Pb 0.734 0.040 0.416
Pb 0.736 0.957 0.585
Pb 0.734 0.541 0.417
Pb 0.730 0.455 0.586
O 0.869 0.832 0.334
O 0.344 0.873 0.249
O 0.372 0.083 0.333
O 0.868 0.748 0.502
O 0.379 0.790 0.418
O 0.382 0.999 0.501
O 0.869 0.669 0.672
O 0.378 0.707 0.586
O 0.380 0.913 0.670
O 0.843 0.587 0.835
O 0.347 0.628 0.755
O 0.340 0.839 0.837
O 0.840 0.994 0.997
O 0.343 0.544 0.914
O 0.341 0.261 0.996
O 0.840 0.913 0.162
O 0.340 0.955 0.077
O 0.340 0.158 0.162
O 0.870 0.333 0.331
O 0.343 0.376 0.246
O 0.371 0.582 0.333
O 0.868 0.249 0.501
O 0.379 0.291 0.416
O 0.382 0.498 0.501
O 0.868 0.159 0.669
O 0.379 0.206 0.585
O 0.367 0.415 0.669
O 0.840 0.076 0.836
O 0.347 0.117 0.751
O 0.339 0.320 0.838
O 0.841 0.504 0.997
O 0.340 0.036 0.920
O 0.341 0.740 0.998
O 0.842 0.422 0.163
O 0.341 0.462 0.084
O 0.340 0.676 0.161
Ba has 12 O at 2.71–2.95 Å; Sr has 12 O at 2.64–2.98 Å; V has 5 or 6 O at 1.66–2.05 Å, not counting any longer bonds; Pb has 7 or 8 O at 2.39–2.83 Å (uncounted ones from 2.87).
Volume 11.96 Å³/atom. Energy +1.0 meV/atom.
By those neighbours, the Ba polyhedra share corners and faces with one another and form chains and sheets; the Sr polyhedra share corners and faces with one another and form sheets; the V polyhedra share corners with one another and form a three-dimensional network; the Pb polyhedra share corners, edges and faces with one another and form chains. All the bonds between cations and anions together form a three-dimensional network.

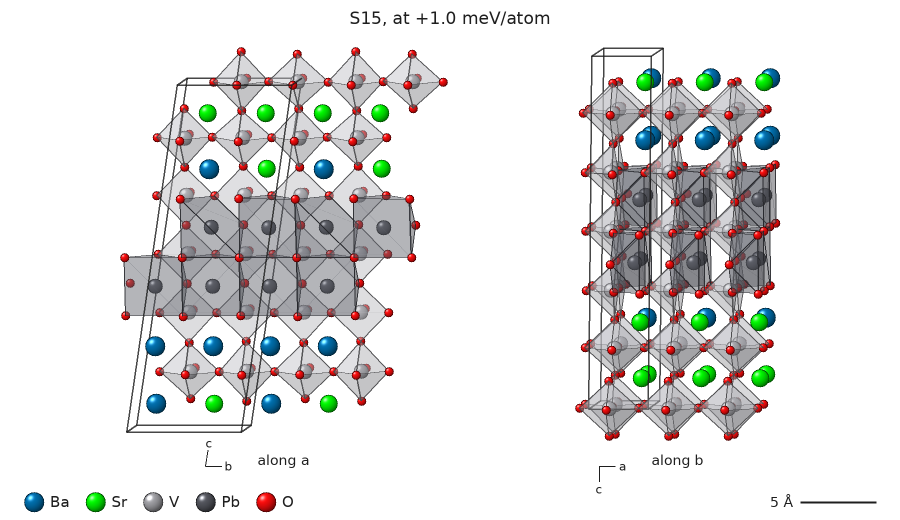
S15, at +1.0 meV/atom, seen along a (left) and along b (right), with its conventional cell outlined. Polyhedra are drawn round V and Pb, and the bonds of Ba and Sr are left out.

S16, with 60 atoms in the cell that was calculated:
P1; a 3.979, b 7.750, c 23.602, α 80.6, β 90.0, γ 90.0
Ba 0.833 0.126 0.245
Ba 0.838 0.792 0.919
Ba 0.833 0.372 0.754
Ba 0.833 0.629 0.245
Sr 0.824 0.874 0.756
Sr 0.838 0.208 0.082
Sr 0.838 0.712 0.081
Sr 0.838 0.289 0.919
V 0.290 0.162 0.670
V 0.283 0.250 0.501
V 0.290 0.335 0.332
V 0.336 0.419 0.162
V 0.338 0.004 0.001
V 0.339 0.083 0.835
V 0.290 0.669 0.670
V 0.283 0.750 0.501
V 0.291 0.834 0.331
V 0.339 0.919 0.163
V 0.340 0.498 0.001
V 0.335 0.583 0.836
Pb 0.734 0.959 0.585
Pb 0.731 0.041 0.416
Pb 0.728 0.457 0.586
Pb 0.732 0.543 0.416
O 0.866 0.161 0.669
O 0.345 0.120 0.751
O 0.379 0.915 0.670
O 0.866 0.250 0.500
O 0.377 0.207 0.584
O 0.380 0.000 0.501
O 0.868 0.335 0.331
O 0.376 0.293 0.416
O 0.369 0.085 0.333
O 0.839 0.419 0.163
O 0.341 0.378 0.246
O 0.337 0.160 0.162
O 0.838 0.006 0.001
O 0.339 0.456 0.085
O 0.338 0.738 0.002
O 0.838 0.082 0.835
O 0.338 0.044 0.922
O 0.338 0.842 0.836
O 0.868 0.671 0.671
O 0.345 0.629 0.754
O 0.365 0.417 0.669
O 0.866 0.750 0.501
O 0.376 0.709 0.586
O 0.380 0.500 0.501
O 0.867 0.833 0.333
O 0.377 0.791 0.417
O 0.370 0.583 0.332
O 0.837 0.919 0.161
O 0.342 0.875 0.249
O 0.337 0.679 0.161
O 0.838 0.495 0.002
O 0.337 0.962 0.079
O 0.338 0.260 0.000
O 0.841 0.584 0.834
O 0.340 0.539 0.915
O 0.338 0.322 0.837
Ba has 12 O at 2.70–2.95 Å; Sr has 12 O at 2.65–2.98 Å; V has 5 or 6 O at 1.66–2.06 Å, not counting any longer bonds; Pb has 7 or 8 O at 2.39–2.83 Å (uncounted ones from 2.87).
Volume 11.97 Å³/atom. Energy +1.2 meV/atom.
By those neighbours, the Ba polyhedra share corners and faces with one another and form sheets; the Sr polyhedra share corners and faces with one another and form sheets; the V polyhedra share corners with one another and form a three-dimensional network; the Pb polyhedra share corners, edges and faces with one another and form chains. All the bonds between cations and anions together form a three-dimensional network.

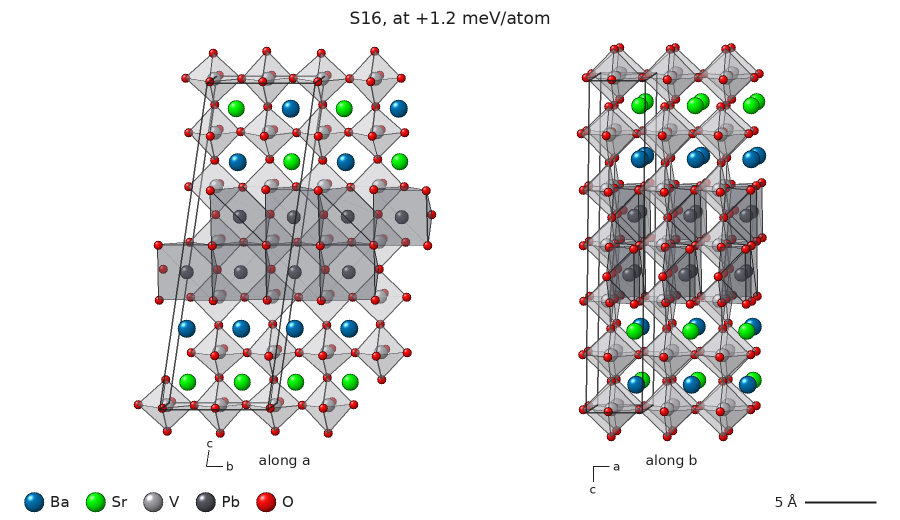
S16, at +1.2 meV/atom, seen along a (left) and along b (right), with its conventional cell outlined. Polyhedra are drawn round V and Pb, and the bonds of Ba and Sr are left out.

S17, with 60 atoms in the cell that was calculated:
P1; a 3.979, b 7.751, c 23.602, α 99.5, β 90.0, γ 90.0
Ba 0.165 0.874 0.245
Ba 0.158 0.207 0.916
Ba 0.159 0.791 0.081
Ba 0.165 0.371 0.246
Sr 0.174 0.126 0.755
Sr 0.173 0.629 0.755
Sr 0.158 0.711 0.916
Sr 0.158 0.288 0.080
V 0.707 0.166 0.332
V 0.715 0.250 0.501
V 0.710 0.335 0.671
V 0.665 0.421 0.834
V 0.658 0.999 0.998
V 0.659 0.084 0.164
V 0.708 0.666 0.332
V 0.715 0.750 0.501
V 0.709 0.835 0.670
V 0.658 0.914 0.832
V 0.656 0.499 0.999
V 0.661 0.578 0.163
Pb 0.266 0.959 0.417
Pb 0.268 0.042 0.586
Pb 0.266 0.457 0.417
Pb 0.268 0.543 0.586
O 0.131 0.166 0.334
O 0.656 0.126 0.250
O 0.628 0.916 0.333
O 0.132 0.251 0.502
O 0.621 0.209 0.418
O 0.618 0.000 0.502
O 0.131 0.336 0.673
O 0.622 0.292 0.586
O 0.625 0.086 0.671
O 0.153 0.421 0.831
O 0.647 0.379 0.753
O 0.660 0.157 0.832
O 0.159 0.999 0.998
O 0.655 0.460 0.912
O 0.658 0.738 0.997
O 0.160 0.086 0.163
O 0.659 0.043 0.077
O 0.659 0.841 0.163
O 0.130 0.666 0.332
O 0.657 0.622 0.247
O 0.629 0.417 0.333
O 0.132 0.750 0.501
O 0.621 0.708 0.417
O 0.618 0.500 0.502
O 0.133 0.835 0.670
O 0.621 0.793 0.585
O 0.625 0.584 0.670
O 0.159 0.912 0.832
O 0.648 0.872 0.750
O 0.660 0.676 0.835
O 0.159 0.499 0.998
O 0.659 0.956 0.919
O 0.658 0.260 0.999
O 0.158 0.577 0.164
O 0.658 0.538 0.084
O 0.659 0.322 0.162
Ba has 12 O at 2.70–2.95 Å; Sr has 12 O at 2.61–2.93 Å; V has 5 or 6 O at 1.66–2.04 Å, not counting any longer bonds; Pb has 8 O at 2.39–2.86 Å.
Volume 11.97 Å³/atom. Energy +1.4 meV/atom.
By those neighbours, the Ba polyhedra share corners and faces with one another and form sheets; the Sr polyhedra share corners and faces with one another and form sheets; the V polyhedra share corners with one another and form a three-dimensional network; the Pb polyhedra share corners and faces with one another and form chains. All the bonds between cations and anions together form a three-dimensional network.

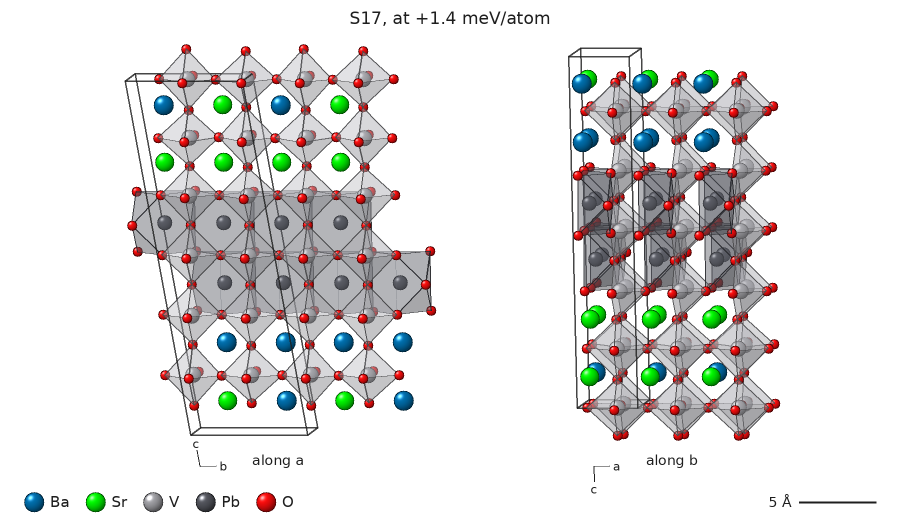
S17, at +1.4 meV/atom, seen along a (left) and along b (right), with its conventional cell outlined. Polyhedra are drawn round V and Pb, and the bonds of Ba and Sr are left out.

S18, with 60 atoms in the cell that was calculated:
Cm; a 7.751, b 46.564, c 3.981, α 90.0, β 90.0, γ 90.0
Ba 4b 0.752 0.623 0.011
Ba 4b 0.248 0.541 0.016
Sr 4b 0.248 0.622 0.001
Sr 4b 0.752 0.541 0.016
V 4b 0.003 0.665 0.467
V 4b 0.000 0.583 0.516
V 2a 0.491 0.000 0.516
V 4b 0.000 0.750 0.460
V 4b 0.497 0.665 0.467
V 4b 0.500 0.582 0.512
V 2a 0.003 0.000 0.519
Pb 4b 0.249 0.708 0.911
Pb 4b 0.751 0.708 0.905
O 4b 0.251 0.665 0.556
O 4b 0.002 0.708 0.555
O 4b 0.006 0.666 0.044
O 4b 0.241 0.582 0.515
O 4b 0.006 0.625 0.523
O 4b 0.001 0.583 0.015
O 2a 0.764 0.000 0.516
O 4b 0.995 0.539 0.515
O 2a 0.488 0.000 0.016
O 4b 0.250 0.750 0.558
O 4b 0.000 0.750 0.044
O 4b 0.749 0.666 0.542
O 4b 0.498 0.708 0.554
O 4b 0.494 0.665 0.045
O 4b 0.760 0.582 0.515
O 4b 0.495 0.623 0.522
O 4b 0.499 0.583 0.019
O 2a 0.240 0.000 0.516
O 4b 0.506 0.543 0.518
O 2a 0.009 0.000 0.016
Ba has 12 O at 2.70–2.91 Å; Sr has 12 O at 2.65–2.99 Å; V has 5 or 6 O at 1.66–2.11 Å, not counting any longer bonds; Pb has 8 O at 2.39–2.87 Å.
Volume 11.97 Å³/atom. Energy +1.5 meV/atom.

S19, with 60 atoms in the cell that was calculated:
P1; a 3.981, b 7.752, c 23.603, α 80.5, β 90.0, γ 90.0
Ba 0.164 0.628 0.246
Ba 0.158 0.709 0.083
Ba 0.158 0.290 0.918
Ba 0.163 0.875 0.754
Sr 0.172 0.125 0.245
Sr 0.158 0.206 0.082
Sr 0.158 0.794 0.918
Sr 0.173 0.370 0.756
V 0.706 0.168 0.669
V 0.713 0.250 0.500
V 0.707 0.331 0.331
V 0.662 0.410 0.164
V 0.658 0.000 0.000
V 0.657 0.083 0.834
V 0.707 0.662 0.669
V 0.713 0.749 0.500
V 0.707 0.838 0.331
V 0.658 0.919 0.166
V 0.655 0.500 0.000
V 0.662 0.582 0.836
Pb 0.263 0.457 0.584
Pb 0.269 0.543 0.415
Pb 0.269 0.958 0.585
Pb 0.263 0.041 0.416
O 0.130 0.172 0.668
O 0.651 0.129 0.750
O 0.618 0.416 0.669
O 0.130 0.250 0.499
O 0.619 0.210 0.583
O 0.616 0.500 0.499
O 0.129 0.329 0.329
O 0.620 0.291 0.415
O 0.632 0.583 0.332
O 0.155 0.405 0.166
O 0.652 0.369 0.246
O 0.659 0.679 0.165
O 0.158 0.999 0.000
O 0.656 0.453 0.086
O 0.658 0.261 0.001
O 0.159 0.083 0.834
O 0.659 0.036 0.921
O 0.659 0.324 0.835
O 0.129 0.658 0.671
O 0.651 0.618 0.753
O 0.632 0.915 0.668
O 0.130 0.749 0.501
O 0.620 0.705 0.585
O 0.616 0.999 0.501
O 0.131 0.838 0.332
O 0.619 0.792 0.417
O 0.618 0.085 0.331
O 0.159 0.926 0.166
O 0.651 0.883 0.250
O 0.659 0.159 0.164
O 0.158 0.500 0.000
O 0.659 0.965 0.079
O 0.658 0.740 0.999
O 0.155 0.583 0.833
O 0.656 0.547 0.914
O 0.659 0.841 0.837
Ba has 12 O at 2.70–2.91 Å; Sr has 12 O at 2.61–2.98 Å; V has 5 or 6 O at 1.66–2.09 Å, not counting any longer bonds; Pb has 7 or 8 O at 2.39–2.87 Å (uncounted ones from 2.87).
Volume 11.97 Å³/atom. Energy +1.5 meV/atom.

S20, with 60 atoms in the cell that was calculated:
P1; a 3.965, b 7.761, c 23.539, α 80.5, β 90.0, γ 90.0
Ba 0.836 0.124 0.248
Ba 0.842 0.208 0.083
Ba 0.837 0.373 0.753
Ba 0.842 0.291 0.918
Sr 0.829 0.875 0.754
Sr 0.842 0.793 0.917
Sr 0.832 0.629 0.247
Sr 0.842 0.709 0.083
V 0.294 0.163 0.668
V 0.288 0.251 0.498
V 0.287 0.337 0.332
V 0.338 0.424 0.166
V 0.342 0.992 0.000
V 0.343 0.081 0.833
V 0.293 0.670 0.668
V 0.287 0.750 0.499
V 0.322 0.831 0.329
V 0.343 0.914 0.164
V 0.343 0.503 0.001
V 0.339 0.591 0.835
Pb 0.738 0.960 0.583
Pb 0.744 0.039 0.412
Pb 0.732 0.457 0.583
Pb 0.751 0.549 0.413
O 0.868 0.162 0.667
O 0.349 0.118 0.750
O 0.380 0.915 0.668
O 0.869 0.251 0.498
O 0.381 0.208 0.583
O 0.382 0.000 0.499
O 0.858 0.340 0.330
O 0.377 0.294 0.414
O 0.349 0.087 0.332
O 0.842 0.427 0.167
O 0.344 0.382 0.248
O 0.340 0.156 0.166
O 0.841 0.989 0.000
O 0.342 0.464 0.086
O 0.342 0.741 0.000
O 0.842 0.075 0.834
O 0.341 0.033 0.921
O 0.342 0.841 0.836
O 0.870 0.671 0.670
O 0.348 0.631 0.753
O 0.367 0.417 0.668
O 0.867 0.750 0.499
O 0.379 0.710 0.584
O 0.382 0.501 0.500
O 0.850 0.828 0.332
O 0.371 0.791 0.415
O 0.356 0.581 0.331
O 0.840 0.909 0.165
O 0.346 0.868 0.252
O 0.340 0.675 0.166
O 0.842 0.508 0.000
O 0.341 0.952 0.080
O 0.342 0.261 0.000
O 0.844 0.594 0.833
O 0.343 0.549 0.914
O 0.341 0.321 0.835
Ba has 12 O at 2.73–2.89 Å; Sr has 12 O at 2.63–2.96 Å; V has 5 or 6 O at 1.66–2.09 Å, not counting any longer bonds; Pb has 7 or 8 O at 2.39–2.86 Å (uncounted ones from 2.88).
Volume 11.91 Å³/atom. Energy +1.6 meV/atom.

S21, with 60 atoms in the cell that was calculated:
P1; a 5.496, b 8.691, c 16.024, α 77.4, β 80.2, γ 71.6
Ba 0.799 0.288 0.124
Ba 0.125 0.622 0.126
Ba 0.462 0.955 0.125
Ba 0.624 0.122 0.625
Sr 0.042 0.538 0.376
Sr 0.381 0.871 0.376
Sr 0.712 0.205 0.375
Sr 0.213 0.706 0.873
V 0.593 0.579 0.253
V 0.501 0.499 0.499
V 0.922 0.911 0.252
V 0.831 0.830 0.498
V 0.251 0.246 0.256
V 0.172 0.161 0.497
V 0.094 0.078 0.749
V 0.004 0.996 0.999
V 0.423 0.415 0.749
V 0.331 0.333 0.998
V 0.753 0.748 0.751
V 0.674 0.662 0.994
Pb 0.294 0.784 0.625
Pb 0.543 0.044 0.876
Pb 0.884 0.365 0.872
Pb 0.954 0.459 0.624
O 0.814 0.336 0.495
O 0.919 0.411 0.255
O 0.890 0.874 0.381
O 0.618 0.621 0.133
O 0.676 0.663 0.494
O 0.750 0.745 0.258
O 0.186 0.656 0.496
O 0.238 0.754 0.255
O 0.214 0.203 0.376
O 0.962 0.955 0.125
O 0.010 0.005 0.499
O 0.105 0.084 0.252
O 0.505 0.996 0.499
O 0.609 0.073 0.256
O 0.531 0.535 0.371
O 0.306 0.289 0.117
O 0.315 0.327 0.500
O 0.415 0.402 0.252
O 0.314 0.836 0.995
O 0.418 0.908 0.748
O 0.393 0.378 0.879
O 0.116 0.123 0.630
O 0.176 0.164 0.993
O 0.248 0.248 0.754
O 0.686 0.157 0.995
O 0.741 0.254 0.752
O 0.711 0.706 0.873
O 0.465 0.459 0.624
O 0.506 0.509 0.999
O 0.612 0.582 0.747
O 0.006 0.500 0.997
O 0.114 0.578 0.752
O 0.035 0.033 0.868
O 0.816 0.783 0.618
O 0.820 0.826 0.998
O 0.920 0.902 0.748
Ba has 12 O at 2.73–2.85 Å; Sr has 12 O at 2.64–2.83 Å; V has 6 O at 1.82–2.17 Å; Pb has 12 O at 2.62–2.85 Å.
Volume 11.74 Å³/atom. Energy +1.6 meV/atom.
